# Piezoelectricity, polarisation and second harmonics: Sc3Si2As3F32, polymorph S1

The nominal charges in Sc3Si2As3F32 are Sc +3, Si +4, As +5 and F -1.

## Strained cells

The point group 1 has no inversion centre, so a strain can polarise the crystal. The relaxed cell was strained in each of the six ways, in both senses, with the atoms held at their fractional places. Each cell gave its polarisation as a Berry phase, its stress and its forces, in r²SCAN+rVV10 in our DFT code, on a mesh of 4×4×3 k-points. Shears are engineering strains, and a positive stress is a tension. The phases are along the cell's three vectors, in cycles, and only their changes mean anything. For each cell our DFT code printed the axis, the mesh, and the electronic, ionic and total phases, and returned the stress in GPa, as xx, yy, zz, yz, xz and xy, and the forces in eV/Å:

```
strain xx +1%
b1 4×4×3 0.11546012 150.39124375 150.50670387
b2 4×4×3 -0.59978149 165.89140412 165.29162263
b3 4×4×3 0.91404798 148.04424975 148.95829773
stress 2.2468 0.6370 0.5425 0.0694 0.0054 -0.1911
F1 0.03461 0.04958 -0.00255
F2 -0.37739 0.20581 0.02118
F3 -0.11112 0.01242 -0.08393
F4 0.08388 -0.01112 0.08210
F5 0.09127 0.00536 0.02837
F6 -0.00091 0.02005 -0.01473
F7 -0.04367 -0.02395 0.01859
F8 0.05541 0.03008 -0.02810
F9 0.18882 -0.04999 -0.08141
F10 0.01821 -0.02131 -0.03410
F11 -0.26933 0.05437 0.13217
F12 -0.04486 -0.05515 0.00339
F13 0.05306 -0.01232 0.04964
F14 0.38316 0.20789 0.02174
F15 0.00001 -0.01212 0.00747
F16 -0.01287 -0.01792 -0.00903
F17 -0.38728 0.19750 0.01803
F18 -0.01164 -0.02256 0.01355
F19 0.07035 0.03477 0.00172
F20 0.01031 -0.00870 -0.06653
F21 -0.04871 0.02051 0.09241
F22 0.03190 -0.06009 -0.06825
F23 -0.02768 -0.01572 -0.00899
F24 0.42493 -0.10624 -0.01917
F25 -0.38668 0.09735 -0.05716
F26 0.03759 0.03944 0.03597
F27 -0.05416 -0.03654 0.04740
F28 0.29997 0.16305 0.11235
F29 0.26646 -0.03829 -0.15000
F30 -0.11244 -0.00637 0.02792
F31 -0.22639 0.01441 -0.15833
F32 -0.03051 -0.05237 -0.00073
Si1 -0.00840 -0.37227 -0.02672
Si2 0.07648 -0.30260 -0.10712
Sc1 0.02580 0.08106 -0.01628
Sc2 0.02809 0.09303 0.06383
Sc3 0.00446 -0.10758 0.02324
As1 0.00521 0.01678 -0.10792
As2 -0.00680 -0.00125 0.19314
As3 -0.02913 -0.00902 0.04685

strain xx -1%
b1 4×4×3 0.11552708 150.39124375 150.50677083
b2 4×4×3 -0.60049137 165.89140412 165.29091274
b3 4×4×3 0.91362676 148.04424975 148.95787650
stress -2.4098 -0.6966 -0.5919 -0.0726 -0.0027 0.2141
F1 -0.03598 -0.05414 0.00354
F2 0.39940 -0.22173 -0.02301
F3 0.11639 -0.01452 0.08998
F4 -0.08315 0.01109 -0.08911
F5 -0.09708 -0.00503 -0.03296
F6 0.00082 -0.01975 0.01472
F7 0.04513 0.02658 -0.01916
F8 -0.05718 -0.03059 0.02931
F9 -0.20501 0.05595 0.08956
F10 -0.01784 0.02130 0.03375
F11 0.28666 -0.05972 -0.14552
F12 0.04534 0.05910 -0.00523
F13 -0.05727 0.01423 -0.05377
F14 -0.40331 -0.22313 -0.02347
F15 -0.00005 0.01051 -0.00659
F16 0.01333 0.01713 0.00627
F17 0.41045 -0.21497 -0.01834
F18 0.01145 0.02003 -0.01255
F19 -0.07195 -0.03694 -0.00164
F20 -0.00882 0.00814 0.06887
F21 0.05638 -0.02273 -0.10279
F22 -0.04080 0.06523 0.07526
F23 0.02876 0.01756 0.01019
F24 -0.46362 0.12031 0.02134
F25 0.42040 -0.10910 0.06439
F26 -0.03915 -0.04235 -0.03933
F27 0.05660 0.03968 -0.05087
F28 -0.31262 -0.17279 -0.11886
F29 -0.28339 0.04251 0.16421
F30 0.12192 0.00592 -0.03344
F31 0.23837 -0.01638 0.17076
F32 0.03169 0.05646 0.00136
Si1 0.00721 0.40563 0.03192
Si2 -0.08723 0.33007 0.11428
Sc1 -0.02455 -0.09356 0.02176
Sc2 -0.03585 -0.09389 -0.06272
Sc3 -0.00223 0.11578 -0.02359
As1 -0.00475 -0.01931 0.11628
As2 0.00817 0.00150 -0.21134
As3 0.03331 0.00593 -0.05349

strain yy +1%
b1 4×4×3 0.11495093 150.39124375 150.50619468
b2 4×4×3 -0.60069259 165.89140412 165.29071153
b3 4×4×3 0.91403432 148.04424975 148.95828406
stress 0.6407 2.2295 0.5669 -0.0735 -0.0077 0.2063
F1 0.05763 0.48432 0.02794
F2 -0.15290 0.14568 0.00382
F3 -0.01986 0.03261 -0.03275
F4 0.00348 0.00207 0.03303
F5 0.03190 -0.00695 0.03407
F6 -0.01343 -0.03878 -0.07992
F7 -0.03968 0.03004 0.07289
F8 0.00850 0.07632 -0.01781
F9 0.03371 -0.04844 -0.02980
F10 0.01009 -0.02042 -0.04618
F11 -0.04599 0.04940 0.03641
F12 -0.04894 -0.28490 -0.00280
F13 0.00658 0.06253 0.04744
F14 0.15365 0.16019 0.00876
F15 0.00061 -0.27044 0.20914
F16 -0.00075 -0.11173 -0.07821
F17 -0.14543 0.13382 0.00790
F18 -0.03761 -0.36576 0.19944
F19 0.09385 0.32149 -0.01452
F20 0.00949 0.03625 -0.05254
F21 0.02319 -0.02184 0.03715
F22 -0.02656 -0.04339 -0.01806
F23 -0.01505 -0.10743 -0.02748
F24 0.07712 -0.08503 0.00254
F25 -0.07257 0.07741 -0.00553
F26 0.05105 0.27821 0.15349
F27 -0.05218 -0.19664 0.13582
F28 0.13425 0.14398 0.06010
F29 0.02810 -0.02319 -0.02745
F30 -0.02159 0.02642 0.00335
F31 -0.02197 0.00566 -0.02250
F32 -0.05118 -0.47185 0.05751
Si1 0.01038 0.04149 -0.13935
Si2 0.04230 0.10002 -0.22269
Sc1 0.06341 -0.11332 -0.03914
Sc2 -0.02353 0.01901 0.03416
Sc3 0.00715 0.04054 -0.03944
As1 -0.02981 -0.02642 -0.00631
As2 -0.02195 -0.00219 -0.09741
As3 -0.00545 -0.02877 -0.16508

strain yy -1%
b1 4×4×3 0.11605716 150.39124375 150.50730091
b2 4×4×3 -0.59959944 165.89140412 165.29180467
b3 4×4×3 0.91364614 148.04424975 148.95789589
stress -0.6925 -2.3980 -0.6180 0.0836 0.0084 -0.2375
F1 -0.06624 -0.53414 -0.03026
F2 0.15637 -0.14692 -0.00378
F3 0.02223 -0.03470 0.03752
F4 -0.00388 -0.00327 -0.03742
F5 -0.03356 0.00712 -0.03742
F6 0.01465 0.04432 0.08953
F7 0.04179 -0.03565 -0.08106
F8 -0.00945 -0.08038 0.01966
F9 -0.03585 0.05149 0.03028
F10 -0.01016 0.02026 0.04551
F11 0.04956 -0.05116 -0.04056
F12 0.05751 0.31574 0.00160
F13 -0.00564 -0.06679 -0.05007
F14 -0.15679 -0.16249 -0.00877
F15 -0.00076 0.27841 -0.22011
F16 0.00070 0.11352 0.07613
F17 0.14953 -0.13663 -0.00658
F18 0.04008 0.38523 -0.21449
F19 -0.10506 -0.34820 0.01499
F20 -0.00776 -0.04113 0.05590
F21 -0.02341 0.02368 -0.03926
F22 0.02725 0.04409 0.01781
F23 0.01702 0.11529 0.03179
F24 -0.08212 0.08818 -0.00253
F25 0.07736 -0.07950 0.00583
F26 -0.05659 -0.29488 -0.16678
F27 0.05664 0.20607 -0.14463
F28 -0.13715 -0.14593 -0.06020
F29 -0.03147 0.02454 0.03078
F30 0.02447 -0.02793 -0.00525
F31 0.02510 -0.00630 0.02592
F32 0.05850 0.51857 -0.06381
Si1 -0.01038 -0.04420 0.15217
Si2 -0.04683 -0.11455 0.23813
Sc1 -0.06611 0.11307 0.04155
Sc2 0.02002 -0.00969 -0.03770
Sc3 -0.00770 -0.04566 0.04188
As1 0.02872 0.02493 0.00925
As2 0.02225 0.00489 0.10538
As3 0.00711 0.03075 0.17909

strain zz +1%
b1 4×4×3 0.11661954 150.39124375 150.50786329
b2 4×4×3 -0.60029262 165.89140412 165.29111150
b3 4×4×3 0.91334608 148.04424975 148.95759582
stress 0.5423 0.5670 2.0663 0.0203 0.0176 -0.0484
F1 0.00473 0.02893 0.00205
F2 -0.02303 0.01375 0.01604
F3 -0.14392 0.04767 -0.40393
F4 0.04044 -0.01328 0.28867
F5 0.02471 0.02001 -0.02648
F6 0.00192 0.00708 -0.04059
F7 -0.01147 0.00860 0.03175
F8 0.04659 0.00563 0.01506
F9 0.06247 -0.02781 -0.16887
F10 0.09195 -0.11672 -0.53675
F11 -0.10476 0.03470 0.14174
F12 -0.00418 -0.01675 0.00396
F13 0.02691 0.03135 0.17871
F14 0.01630 0.01585 0.01317
F15 -0.00270 -0.19385 0.24417
F16 -0.00309 -0.14979 -0.36300
F17 -0.01130 0.00920 0.02826
F18 -0.02495 -0.14665 0.13768
F19 0.00380 0.02011 -0.00675
F20 0.01218 0.00263 -0.19696
F21 0.01533 -0.00183 0.04324
F22 0.00038 -0.01073 -0.02933
F23 -0.00756 -0.02760 -0.00952
F24 0.02885 -0.01572 -0.00251
F25 -0.04102 0.01247 -0.02339
F26 0.03821 0.12612 0.17865
F27 -0.06716 -0.13940 0.23912
F28 0.05912 0.05105 0.06401
F29 0.13491 -0.02420 -0.16814
F30 -0.01917 0.00085 -0.01939
F31 -0.15029 0.01608 -0.23851
F32 -0.00554 -0.03972 0.01154
Si1 0.01243 0.31195 0.13646
Si2 -0.11894 0.19864 0.30257
Sc1 -0.01928 -0.05681 0.07989
Sc2 -0.06756 -0.01150 -0.07189
Sc3 0.01922 0.02001 -0.00403
As1 0.10862 -0.03754 0.13820
As2 0.02933 0.00895 0.08317
As3 0.04747 0.03825 -0.06803

strain zz -1%
b1 4×4×3 0.11437818 150.39124375 150.50562193
b2 4×4×3 -0.60000661 165.89140412 165.29139751
b3 4×4×3 0.91433688 148.04424975 148.95858663
stress -0.5921 -0.6179 -2.2156 -0.0226 -0.0231 0.0519
F1 -0.00578 -0.03246 -0.00117
F2 0.02271 -0.01248 -0.01637
F3 0.16049 -0.05317 0.43670
F4 -0.04899 0.01436 -0.31025
F5 -0.02575 -0.02339 0.03167
F6 -0.00240 -0.00705 0.04193
F7 0.01141 -0.00810 -0.03190
F8 -0.05171 -0.00402 -0.02128
F9 -0.06441 0.02923 0.17596
F10 -0.10160 0.12882 0.58146
F11 0.11190 -0.03702 -0.14941
F12 0.00560 0.02104 -0.00634
F13 -0.02648 -0.03555 -0.18645
F14 -0.01527 -0.01510 -0.01335
F15 0.00283 0.20253 -0.25232
F16 0.00336 0.16360 0.38600
F17 0.01032 -0.00978 -0.02843
F18 0.02568 0.15045 -0.13872
F19 -0.00429 -0.02184 0.00610
F20 -0.01397 -0.00115 0.20548
F21 -0.01538 0.00190 -0.04379
F22 -0.00056 0.01078 0.02930
F23 0.00701 0.02796 0.00544
F24 -0.03184 0.01729 0.00277
F25 0.04468 -0.01360 0.02418
F26 -0.04053 -0.13378 -0.18772
F27 0.07244 0.15002 -0.25201
F28 -0.05857 -0.05139 -0.06289
F29 -0.14347 0.02571 0.17645
F30 0.01889 0.00033 0.02482
F31 0.16234 -0.01807 0.25286
F32 0.00592 0.04304 -0.01027
Si1 -0.01315 -0.33389 -0.15478
Si2 0.12746 -0.21339 -0.34508
Sc1 0.02334 0.05689 -0.08594
Sc2 0.07131 0.01653 0.07878
Sc3 -0.02081 -0.02379 0.00322
As1 -0.12120 0.04024 -0.14668
As2 -0.03220 -0.00836 -0.08715
As3 -0.04939 -0.04336 0.06917

strain yz +2%
b1 4×4×3 0.11617961 150.39124375 150.50742336
b2 4×4×3 -0.59934458 165.89140412 165.29205953
b3 4×4×3 0.91308970 148.04424975 148.95733945
stress 0.1231 -0.2018 0.0005 1.4132 -0.0528 -0.0230
F1 0.00641 0.04577 0.14129
F2 -0.03485 0.03162 0.04896
F3 0.04121 -0.13586 0.12145
F4 -0.02890 0.14137 -0.03795
F5 -0.00182 0.08635 0.01428
F6 -0.02591 -0.14872 0.02446
F7 0.03443 0.14204 0.02350
F8 -0.02835 -0.08164 0.04445
F9 0.03444 -0.08941 -0.06256
F10 0.03623 -0.14882 -0.25062
F11 -0.07471 0.11138 0.09114
F12 0.01670 0.00551 -0.09283
F13 -0.03952 0.05985 0.05007
F14 0.03686 0.03796 0.05812
F15 -0.00666 0.48106 -0.44231
F16 0.00383 -0.17648 -0.28108
F17 -0.04204 0.00961 0.05074
F18 0.04659 0.45598 -0.33497
F19 0.00242 -0.01960 0.10786
F20 0.03418 -0.05960 0.00855
F21 -0.05089 0.07787 -0.00078
F22 0.02774 -0.02361 -0.02252
F23 -0.01189 -0.09824 -0.07682
F24 0.00650 -0.00100 -0.06281
F25 0.04331 -0.03099 0.05201
F26 0.07835 0.34259 0.29459
F27 0.11400 0.34089 -0.34817
F28 0.14556 0.12657 0.13524
F29 0.04635 -0.10226 -0.06218
F30 -0.00651 0.04334 -0.00367
F31 0.03608 -0.10534 0.03857
F32 0.01195 0.11773 -0.16359
Si1 -0.00054 -0.37492 0.62983
Si2 -0.19068 -0.44105 0.38942
Sc1 0.07452 -0.07112 -0.04569
Sc2 -0.07668 0.03419 -0.11093
Sc3 -0.01203 -0.07409 0.06558
As1 0.01039 -0.03649 -0.12351
As2 -0.06527 -0.15560 0.03688
As3 -0.19086 -0.31681 0.09600

strain yz -2%
b1 4×4×3 0.11490396 150.39124375 150.50614771
b2 4×4×3 -0.60105991 165.89140412 165.29034421
b3 4×4×3 0.91456723 148.04424975 148.95881697
stress -0.1610 0.1124 -0.0850 -1.4024 0.0517 0.0123
F1 -0.00620 -0.05493 -0.13784
F2 0.03430 -0.03202 -0.05110
F3 -0.03576 0.13286 -0.11327
F4 0.02454 -0.13658 0.03032
F5 -0.00158 -0.08596 -0.01499
F6 0.02484 0.14722 -0.02178
F7 -0.03524 -0.14586 -0.02559
F8 0.02415 0.07155 -0.04004
F9 -0.03732 0.08908 0.06324
F10 -0.03867 0.14710 0.26295
F11 0.08104 -0.11281 -0.09473
F12 -0.01626 0.00042 0.08891
F13 0.04263 -0.07134 -0.06353
F14 -0.03631 -0.03826 -0.05974
F15 0.00660 -0.43831 0.40714
F16 -0.00329 0.19071 0.30586
F17 0.04184 -0.00939 -0.05122
F18 -0.04153 -0.41898 0.31463
F19 -0.00141 0.01759 -0.10619
F20 -0.03678 0.05932 -0.00311
F21 0.04791 -0.07696 0.00027
F22 -0.02758 0.02451 0.02205
F23 0.01525 0.11150 0.08069
F24 -0.01066 0.00665 0.06092
F25 -0.03824 0.02626 -0.05075
F26 -0.08914 -0.37778 -0.32001
F27 -0.10066 -0.31148 0.31661
F28 -0.15101 -0.12887 -0.13735
F29 -0.05247 0.10130 0.06555
F30 0.00986 -0.04511 0.00683
F31 -0.03112 0.10389 -0.03468
F32 -0.01070 -0.10605 0.16507
Si1 0.00065 0.32081 -0.61394
Si2 0.19338 0.40874 -0.37637
Sc1 -0.08241 0.08609 0.05739
Sc2 0.08695 -0.02974 0.11970
Sc3 0.01475 0.07534 -0.05747
As1 -0.01557 0.03297 0.12592
As2 0.06546 0.15356 -0.04643
As3 0.18575 0.31290 -0.07393

strain xz +2%
b1 4×4×3 0.11585958 150.39124375 150.50710333
b2 4×4×3 -0.60074829 165.89140412 165.29065582
b3 4×4×3 0.91501923 148.04424975 148.95926898
stress -0.0350 -0.0344 -0.0016 -0.0546 1.2824 0.1356
F1 -0.00139 0.01023 0.02403
F2 0.03561 -0.02756 -0.07345
F3 -0.23265 0.03250 -0.32552
F4 0.17580 -0.03511 0.12330
F5 0.09357 0.01482 0.05757
F6 -0.02261 -0.00863 0.00794
F7 0.03196 0.01852 -0.01858
F8 -0.08712 -0.00607 0.07044
F9 -0.15387 0.03061 0.16139
F10 -0.10535 0.04118 0.19906
F11 0.30049 -0.08069 -0.27908
F12 0.01795 0.04102 -0.02287
F13 0.05626 -0.02444 0.06311
F14 0.05811 0.02847 0.07130
F15 0.05540 -0.01057 -0.00115
F16 -0.04254 0.00668 0.01008
F17 0.04479 -0.03814 -0.07034
F18 0.05208 0.04494 -0.06594
F19 -0.01203 -0.02251 0.02765
F20 -0.09545 0.06476 0.03270
F21 0.14425 -0.03510 0.02839
F22 -0.12712 -0.00207 0.02340
F23 -0.07444 -0.01254 -0.02651
F24 -0.04809 0.01917 0.12456
F25 -0.09991 0.03319 -0.15469
F26 0.11717 0.08138 0.08470
F27 0.15131 0.11273 -0.16170
F28 0.25090 0.14860 0.14935
F29 -0.37147 0.04923 0.31749
F30 0.12259 -0.00625 -0.05724
F31 -0.35231 0.03047 -0.34140
F32 0.01231 0.01259 -0.02402
Si1 -0.07053 0.00632 -0.00158
Si2 -0.23841 -0.19979 -0.21786
Sc1 -0.02809 0.04323 -0.17425
Sc2 0.09466 -0.07821 -0.16475
Sc3 0.07835 -0.01087 0.08837
As1 -0.17511 0.02783 0.31358
As2 0.37368 -0.08281 0.06851
As3 0.07131 -0.21714 0.13398

strain xz -2%
b1 4×4×3 0.11518271 150.39124375 150.50642646
b2 4×4×3 -0.59950537 165.89140412 165.29189875
b3 4×4×3 0.91265499 148.04424975 148.95690474
stress -0.0511 -0.0023 -0.0834 0.0505 -1.2851 -0.1267
F1 -0.00066 -0.01635 -0.02256
F2 -0.04012 0.02741 0.07403
F3 0.24716 -0.03673 0.35943
F4 -0.19043 0.03733 -0.15003
F5 -0.10662 -0.01567 -0.06914
F6 0.02123 0.00715 -0.00825
F7 -0.03002 -0.01669 0.01706
F8 0.08210 0.00285 -0.06913
F9 0.14214 -0.02477 -0.15043
F10 0.10586 -0.03761 -0.19407
F11 -0.26974 0.07030 0.25766
F12 -0.01624 -0.03796 0.02438
F13 -0.05613 0.02537 -0.06663
F14 -0.05520 -0.02852 -0.07208
F15 -0.05450 0.00749 0.00410
F16 0.04533 -0.00567 -0.01707
F17 -0.04655 0.03625 0.06962
F18 -0.05299 -0.04790 0.06933
F19 0.00971 0.02094 -0.02984
F20 0.08977 -0.06132 -0.02097
F21 -0.14929 0.03440 -0.03295
F22 0.12074 0.00256 -0.02297
F23 0.07683 0.01502 0.02708
F24 0.04015 -0.01921 -0.12551
F25 0.11268 -0.03429 0.15562
F26 -0.12093 -0.08837 -0.08958
F27 -0.14712 -0.10228 0.15376
F28 -0.25986 -0.15853 -0.15133
F29 0.33494 -0.04213 -0.29086
F30 -0.10670 0.00603 0.05031
F31 0.38849 -0.03450 0.37854
F32 -0.00947 -0.00663 0.02519
Si1 0.07192 -0.00244 0.00388
Si2 0.25002 0.20981 0.21356
Sc1 0.03611 -0.04481 0.16567
Sc2 -0.09498 0.07121 0.15553
Sc3 -0.07404 0.01378 -0.09229
As1 0.16463 -0.02322 -0.30655
As2 -0.38198 0.08334 -0.09666
As3 -0.07633 0.21439 -0.12584

strain xy +2%
b1 4×4×3 0.11569201 150.39124375 150.50693576
b2 4×4×3 -0.60026959 165.89140412 165.29113453
b3 4×4×3 0.91401037 148.04424975 148.95826012
stress -0.4576 0.4056 -0.1199 -0.0221 0.1303 1.5607
F1 0.15552 0.12890 0.01503
F2 0.47202 -0.36037 -0.03091
F3 0.03825 -0.08373 0.03962
F4 -0.02738 0.02073 -0.05471
F5 0.00930 0.08903 0.02254
F6 0.00933 0.03161 -0.03101
F7 -0.05465 -0.04077 0.03030
F8 0.08368 0.03452 -0.02143
F9 -0.12280 0.10947 0.05886
F10 -0.04946 0.02626 0.04245
F11 0.12934 -0.14367 -0.09258
F12 -0.13732 -0.16154 0.01269
F13 -0.03442 -0.00044 -0.07196
F14 0.44323 0.34281 0.03048
F15 -0.06040 0.01255 -0.00481
F16 -0.05982 -0.00249 -0.00671
F17 0.46437 -0.34101 -0.03887
F18 -0.07751 -0.08273 0.04421
F19 0.12120 0.15746 -0.00580
F20 -0.00832 0.00760 0.08613
F21 0.04591 0.00638 -0.05369
F22 -0.07882 -0.07136 -0.00297
F23 -0.08728 -0.04490 -0.01810
F24 -0.26101 0.21882 0.01806
F25 0.24032 -0.20555 0.04551
F26 0.13523 0.12385 0.08691
F27 -0.12604 -0.12715 0.10557
F28 0.35826 0.29622 0.14274
F29 -0.09089 0.11657 0.05352
F30 -0.00319 -0.09591 0.00854
F31 0.04306 -0.09774 0.04702
F32 -0.16270 -0.11410 0.02186
Si1 -0.77269 0.02129 0.00237
Si2 -0.66730 0.10570 -0.19182
Sc1 0.11948 0.23469 0.09043
Sc2 0.20767 -0.09652 -0.09269
Sc3 -0.22386 0.00589 -0.00028
As1 0.02776 0.01826 0.04422
As2 -0.01059 -0.02703 -0.12614
As3 0.01245 -0.01163 -0.20453

strain xy -2%
b1 4×4×3 0.11527619 150.39124375 150.50651994
b2 4×4×3 -0.59996758 165.89140412 165.29143654
b3 4×4×3 0.91366907 148.04424975 148.95791882
stress 0.3515 -0.4804 0.0805 0.0133 -0.1320 -1.5635
F1 -0.15696 -0.13996 -0.01443
F2 -0.43328 0.33465 0.02764
F3 -0.03405 0.08486 -0.03490
F4 0.02801 -0.02570 0.04969
F5 -0.01160 -0.08939 -0.02726
F6 -0.01154 -0.03244 0.03160
F7 0.06270 0.04945 -0.03736
F8 -0.08351 -0.03806 0.02387
F9 0.11246 -0.10570 -0.05309
F10 0.04914 -0.02703 -0.04178
F11 -0.11761 0.14125 0.08449
F12 0.14027 0.17673 -0.01276
F13 0.02738 0.00596 0.06574
F14 -0.48334 -0.37063 -0.03376
F15 0.05991 -0.01387 0.00568
F16 0.06018 0.00152 0.00576
F17 -0.42694 0.31791 0.03567
F18 0.07515 0.08474 -0.04383
F19 -0.13287 -0.17365 0.00580
F20 0.01176 -0.01303 -0.07866
F21 -0.04454 -0.00790 0.04927
F22 0.09520 0.08082 0.00605
F23 0.08833 0.04971 0.02054
F24 0.23830 -0.21017 -0.01651
F25 -0.21851 0.19799 -0.04105
F26 -0.13402 -0.13218 -0.09431
F27 0.12677 0.13553 -0.11341
F28 -0.38448 -0.31593 -0.15628
F29 0.08659 -0.11686 -0.04645
F30 0.00718 0.09721 -0.01273
F31 -0.03987 0.09960 -0.04188
F32 0.16404 0.12523 -0.02048
Si1 0.77393 0.03179 0.00505
Si2 0.65724 -0.06497 0.20851
Sc1 -0.13079 -0.22164 -0.09034
Sc2 -0.21220 0.07245 0.09535
Sc3 0.21957 -0.00696 0.00364
As1 -0.02620 -0.01779 -0.04101
As2 0.00927 0.02735 0.12091
As3 -0.01106 0.00911 0.20703
```

A change of one cycle is a polarisation of one electron's charge times that vector over the volume. For the strain xz the phases change by 0.00068, -0.00124, 0.00236 over 4%. Multiplying by the unstrained vectors, dividing by 563.84 Å³ and by the strain, and taking 1 e/Å² as 16.022 C/m² gives 0.007, -0.004, 0.018 C/m² along x, y and z. Here and below a 3×6 matrix has the polarisation along x, y and z as rows and the strains xx, yy, zz, yz, xz and xy as columns. With the atoms held, and averaged over the symmetry, the piezoelectric tensor e in C/m² is:

```
 0.004  -0.013   0.017   0.006   0.007   0.003
 0.008  -0.011  -0.005   0.007  -0.004  -0.001
 0.006   0.006  -0.015  -0.011   0.018   0.003
```

Real atoms don't stay put. The strain's forces on them, Λ, shift them by Φ⁻¹Λ, where Φ is the force constants, and the Born charges turn those shifts into a polarisation. The shifts, in Å for a strain of 1, are the following for one atom of each site, along x, y and z:

| Site | xx | yy | zz | yz | xz | xy |
| --- | --- | --- | --- | --- | --- | --- |
| F1 | 0.12 -1.29 0.02 | -1.55 2.70 -1.04 | -1.45 0.70 -0.54 | 0.24 -1.26 1.77 | -0.05 -0.38 -0.36 | -0.92 0.59 0.20 |
| F2 | -0.35 2.76 0.33 | 0.14 1.32 -0.48 | -1.12 -0.78 0.09 | -0.08 1.32 0.04 | 1.06 -1.01 -0.85 | 1.56 -0.31 1.00 |
| F3 | -0.85 0.33 -1.24 | -0.53 0.66 -0.57 | 0.33 1.05 -1.59 | -0.23 -2.39 0.11 | -1.83 1.07 -0.13 | 0.52 -2.26 -0.09 |
| F4 | -0.87 -1.80 -0.40 | -1.24 1.65 -0.41 | -0.26 -0.96 1.27 | -0.16 1.15 0.07 | 0.94 0.54 -0.23 | 0.44 -0.15 -0.21 |
| F5 | 0.57 -1.35 0.09 | 0.04 3.37 0.92 | 0.40 -0.11 -2.08 | -0.47 -1.36 0.71 | -0.88 -0.63 0.36 | -1.10 1.24 0.26 |
| F6 | -1.11 -0.22 0.57 | -0.85 0.10 -1.50 | 0.32 0.00 -0.99 | -0.25 -0.74 0.34 | -0.17 0.21 0.24 | 0.60 0.19 -0.78 |
| F7 | 0.85 -1.21 0.89 | -1.08 0.69 3.50 | 0.66 -0.23 0.25 | -0.43 0.22 0.58 | 0.46 0.36 0.02 | -0.24 0.43 -0.13 |
| F8 | 0.39 -0.42 0.58 | 0.33 -0.13 0.64 | 0.99 0.32 1.44 | -0.80 0.79 0.63 | 1.20 -0.08 0.53 | -0.79 0.82 -0.07 |
| F9 | 0.85 -1.08 -0.64 | -0.75 -0.26 -0.10 | -0.02 0.05 -1.12 | -0.16 -1.53 0.17 | -1.25 0.72 -0.20 | 0.30 -0.05 -0.05 |
| F10 | 0.44 0.78 0.52 | 1.75 -0.54 -0.79 | 0.02 0.92 -2.38 | 1.87 0.70 -1.96 | -1.44 -0.16 0.38 | -0.68 0.85 -0.67 |
| F11 | -2.06 -1.07 -1.45 | -1.12 0.50 -0.93 | -0.02 -0.03 0.83 | -0.14 0.56 0.05 | 0.57 0.76 -0.08 | 0.22 -2.32 -0.32 |
| F12 | -0.70 -0.83 -2.29 | -0.37 -1.33 -0.55 | -0.35 0.12 -0.92 | -0.18 -0.54 0.58 | -0.53 0.82 -0.43 | 0.27 -1.64 0.20 |
| F13 | 1.63 0.69 0.66 | 0.49 -0.53 -0.48 | 0.39 0.89 1.14 | -0.30 0.48 0.22 | 1.19 0.11 -0.55 | -0.12 -0.16 0.17 |
| F14 | 2.20 -0.35 -0.84 | -0.11 0.95 -0.96 | -0.67 0.61 1.80 | -0.21 0.73 1.06 | 0.99 -0.06 1.63 | 1.67 0.46 -0.47 |
| F15 | -1.01 1.66 0.70 | -0.23 -0.14 0.81 | -0.50 -0.19 1.88 | -1.02 0.95 -1.00 | 2.04 -0.80 -0.20 | 1.03 0.67 1.15 |
| F16 | -1.98 0.37 0.49 | -0.71 -2.21 0.58 | 0.72 0.38 -0.36 | 0.05 0.61 -0.50 | 1.34 -0.01 -0.15 | -0.19 -0.27 0.81 |
| F17 | -2.24 1.87 -1.23 | -0.55 -1.67 -1.23 | 0.16 -1.95 1.87 | -0.67 -0.80 -2.19 | 0.81 0.38 0.88 | 0.35 -0.29 0.06 |
| F18 | -0.53 3.14 1.30 | 2.50 -1.83 -0.75 | 0.55 -3.04 -1.49 | 1.03 0.60 -2.99 | -1.25 -1.57 -0.61 | 0.34 0.70 -0.37 |
| F19 | 1.24 -1.28 0.17 | -0.94 2.27 -1.13 | 0.63 -0.27 0.75 | -0.19 -0.61 -0.46 | -0.35 0.80 -0.10 | -0.06 -0.32 -0.27 |
| F20 | 0.02 0.87 0.27 | -0.47 -0.30 -0.36 | 0.02 -0.61 -1.16 | -0.26 -1.56 0.16 | -1.25 0.21 -0.60 | 0.82 -0.02 -0.05 |
| F21 | -0.12 0.21 1.65 | -0.48 -0.66 2.22 | 0.80 0.36 0.41 | -0.30 0.15 0.36 | 0.61 0.71 -0.20 | -0.52 -0.52 0.72 |
| F22 | 1.00 -0.86 -1.99 | -1.46 0.09 -0.25 | 0.37 -0.41 -1.05 | -0.45 -0.68 0.16 | -0.36 0.51 0.09 | -0.35 -0.31 1.17 |
| F23 | -0.28 -0.33 1.38 | -1.90 -0.49 0.32 | -0.57 0.86 1.16 | -0.99 0.91 0.40 | 1.43 -0.33 -0.08 | 0.53 -0.31 -0.45 |
| F24 | 1.84 0.02 0.42 | -0.26 -2.93 -0.46 | -0.51 -0.42 2.59 | 0.34 1.01 -1.46 | 0.80 0.18 2.01 | 0.08 2.43 -0.19 |
| F25 | -1.46 -0.55 0.98 | 0.77 1.69 2.43 | 0.35 1.66 1.68 | 0.35 1.40 2.60 | 0.88 -0.06 -2.17 | -0.51 -2.11 0.09 |
| F26 | 0.57 0.33 0.38 | 2.51 -0.03 0.98 | 0.30 0.10 3.91 | 1.79 1.70 0.94 | 0.43 0.30 0.35 | -0.71 0.39 0.16 |
| F27 | 0.29 0.14 1.33 | 0.15 -1.71 0.53 | -1.24 0.73 3.14 | 1.68 1.91 0.71 | 0.41 0.35 -0.30 | 0.29 -0.99 -0.43 |
| F28 | 0.05 3.26 -0.42 | -0.66 2.25 -0.67 | 0.13 -2.10 1.25 | -1.00 1.91 -0.27 | 1.10 -2.81 1.51 | 0.63 1.69 -1.29 |
| F29 | 1.97 -0.59 -0.22 | 1.60 1.37 0.73 | -0.46 3.02 -4.39 | 0.75 -1.42 0.74 | -2.16 -1.60 0.74 | -0.92 1.59 0.33 |
| F30 | -1.08 -2.20 -0.70 | -0.04 0.17 -1.03 | -0.16 -1.59 -0.95 | -0.35 -1.34 -0.08 | -0.66 1.10 -0.65 | -1.09 -0.84 0.02 |
| F31 | -0.65 -1.22 -0.59 | 1.16 -2.05 -0.59 | -0.85 0.99 -3.26 | 0.95 -0.97 -0.25 | -1.86 0.55 -0.85 | -0.95 -0.62 -0.08 |
| F32 | 0.54 -1.58 -1.20 | 3.18 -1.27 1.31 | 1.05 0.21 -4.13 | -0.08 -1.27 -1.52 | -2.82 0.12 0.17 | -1.25 0.11 -0.04 |
| Si1 | -0.15 1.07 0.07 | -0.13 0.02 -0.23 | -0.37 0.28 1.33 | -0.32 0.88 0.08 | 1.37 -0.55 0.05 | 0.93 0.11 0.56 |
| Si2 | -0.60 2.28 -0.02 | 0.76 -0.43 -0.91 | 0.22 -1.58 -0.21 | 0.30 0.57 -1.83 | -0.22 -1.06 0.53 | 0.13 0.76 -0.57 |
| Sc1 | 0.59 1.41 -0.55 | 0.14 -1.87 -0.70 | 0.12 -0.25 0.73 | -0.27 -0.69 0.16 | 0.05 0.39 -0.83 | 0.30 0.42 0.48 |
| Sc2 | 0.05 0.03 1.44 | 0.10 -0.28 0.15 | 0.04 0.09 -0.24 | -0.32 -0.27 0.11 | 0.30 0.12 -0.37 | 1.20 -0.03 -0.59 |
| Sc3 | 0.61 -1.04 0.41 | -0.73 0.57 0.70 | 0.51 -0.10 -0.43 | -0.30 -0.45 0.69 | 0.25 0.15 0.57 | -0.96 0.52 -0.13 |
| As1 | -0.38 -0.44 -1.33 | -0.76 0.21 -0.53 | -0.01 -0.01 -0.12 | -0.19 -0.66 0.10 | -0.44 0.76 -0.16 | 0.53 -0.91 0.00 |
| As2 | 0.35 -1.40 -0.47 | 0.84 0.60 -0.02 | -0.43 0.70 -2.54 | 0.21 -1.30 0.29 | -1.47 -0.18 -0.11 | -1.14 0.36 0.04 |
| As3 | 0.26 -0.11 0.93 | 0.46 -0.51 0.84 | -0.12 0.61 2.42 | 0.53 1.29 0.69 | 0.79 0.07 0.11 | -0.24 0.09 -0.14 |

They add this to e, in C/m²:

```
 0.093   0.159  -0.054  -0.026   0.038   0.068
 0.201  -0.196   0.013  -0.074  -0.042   0.151
-0.018  -0.084   0.148   0.065  -0.032  -0.037
```

So the whole tensor is:

```
 0.097   0.146  -0.037  -0.021   0.045   0.070
 0.210  -0.206   0.008  -0.067  -0.046   0.150
-0.012  -0.078   0.133   0.054  -0.014  -0.034
```

Its largest entry has a size of 0.21 ± 0.01 C/m². Worked out again, it changes by 0.002 with every frequency raised by 0.04%, as the tests moved the first frozen mode, with its noise added in quadrature. With the field's response in HSE06 instead it is 0.21 C/m², which the error bar leaves out.

The same shifts lower the elastic constants by ΛᵀΦ⁻¹Λ/V, from a mean of 226.1 GPa for C₁₁, C₂₂ and C₃₃ with the atoms held to 46.3. At zero field, in GPa, they are:

```
57.7  25.6  11.7   0.8   1.9  -4.7
25.6  57.2   8.6  -2.5   0.0   9.9
11.7   8.6  24.1  -2.6  -0.2   0.1
 0.8  -2.5  -2.6   8.6  -0.1   0.8
 1.9   0.0  -0.2  -0.1   7.7   0.7
-4.7   9.9   0.1   0.8   0.7  12.9
```

The response to a stress is d = e C⁻¹, in pC/N:

```
  2.34    0.86   -3.39   -3.96    4.61    5.64
 14.41  -15.65   -3.30  -17.90  -12.59   30.75
 -1.80   -0.74    7.64    8.89   -0.78   -3.33
```

Over all directions, the largest longitudinal coefficient, the charge on two faces for a force across them, is 21.4 ± 0.6 pC/N, along (0.26, -0.96, -0.14). Worked out again, it changes by 0.56 with every frequency raised by 0.04%, as the tests moved the first frozen mode, with its noise added in quadrature; by 0.01 with the Born charges raised by the program's estimate of their error. In quadrature those give 0.56. With the field's response in HSE06 instead it is 21.4 pC/N, which the error bar leaves out. The strained cells' mesh, cutoff and step weren't tested, and aren't in these error bars. In Kelvin's form, which doubles the shear constants, the lowest eigenvalue of the elastic constants is 10.1 GPa.

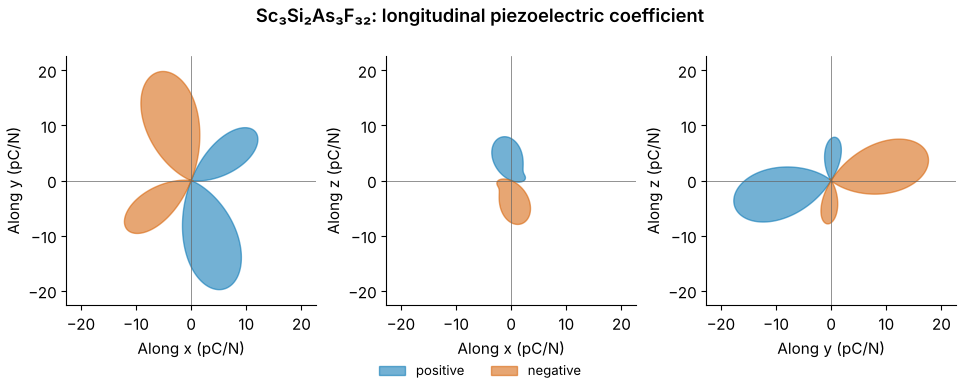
The longitudinal piezoelectric coefficient of polymorph S1 of Sc3Si2As3F32 in the three Cartesian planes. The distance from the centre is its size along that direction, and the colour its sign. A plane that looks empty has almost none.

## Polarisation

The point group 1 is polar. A polarisation has a meaning only against a non-polar reference, and no centrosymmetric arrangement was found in this cell, so none is given.

## Second harmonics

Third-order perturbation theory in r²SCAN gives the electrons' static second-order susceptibility, half of which is the second-harmonic tensor. In pm/V, with the harmonic's polarisation as rows and the pump's pairs xx, yy, zz, yz, xz and xy as columns, it returned the susceptibility:

```
 0.0223   0.0193  -0.2835  -0.0362   0.0970   0.0868
 0.0868  -0.0309  -0.0431  -0.1306  -0.0362   0.0193
 0.0970  -0.1306  -0.1538  -0.0431  -0.2835  -0.0362
```

Halved and averaged over the symmetry, that is:

```
 0.011   0.010  -0.142  -0.018   0.048   0.043
 0.043  -0.015  -0.022  -0.065  -0.018   0.010
 0.048  -0.065  -0.077  -0.022  -0.142  -0.018
```

The largest static second-harmonic coefficient is d₁₃ = -0.1417 ± 0.0004 pm/V, and the root mean square for a powder is 0.113. That error bar is the program's own estimate, and leaves out the cutoff and the relaxation's tolerance, which can matter more. These are the limits at long wavelength. The indices' dispersion, which decides whether the phases can be matched, isn't included.

The error bars are numerical, and rounded up. They leave out the functional's own error, which is usually the larger, and all effects of temperature.

These are this log's own runs. The modes and the unstrained crystal's tensors are from those of the earlier logs, whose wall times name their builds.

```
Our DFT code, r²SCAN+rVV10, the stress and forces of a strained cell: 40 atoms (P1 at rest), 4×4×3 k-points, 500 eV, 15 s (median of 12 runs) on one NVIDIA H100 GPU
```

## Limits

All values are at 0 K, for a single domain.
